# Thermoelectric transport: Sr3V5F26, polymorph S2

The bands are VASP's, in r²SCAN, with a Hubbard U where the polymorph has one.

The nominal charges in Sr3V5F26 are Sr +2, V +4 and F -1.

## Thermoelectric transport in Sr3V5F26 (S2)

The values are those of state S2, which stands for the polymorph. The bands, and any rates of scattering, are those of the calculation of the carriers.

### From the bands alone

The Seebeck coefficient S is the mean entropy that a carrier takes with it, over its charge. It depends on how the time between collisions changes with energy, and not on its size, so with few carriers, all of one kind, the bands nearly settle it. Rigid bands are filled to each doping. Two simple models show how much it hangs on the scattering: one time for all carriers, and a rate in proportion to the density of states, as sound waves give. σ/τ is the conductivity for each second of that one time. A mean S is tr(σS)/tr σ, in which each direction counts by its conductivity, so off-diagonal terms can put it outside the three entries shown. The second model's rate can turn the sign of S, which is that model's doing and no prediction. Where heat excites about as many carriers as the doping gives, electrons and holes cancel in S, which then hangs on the gap and on the ratio of their times.

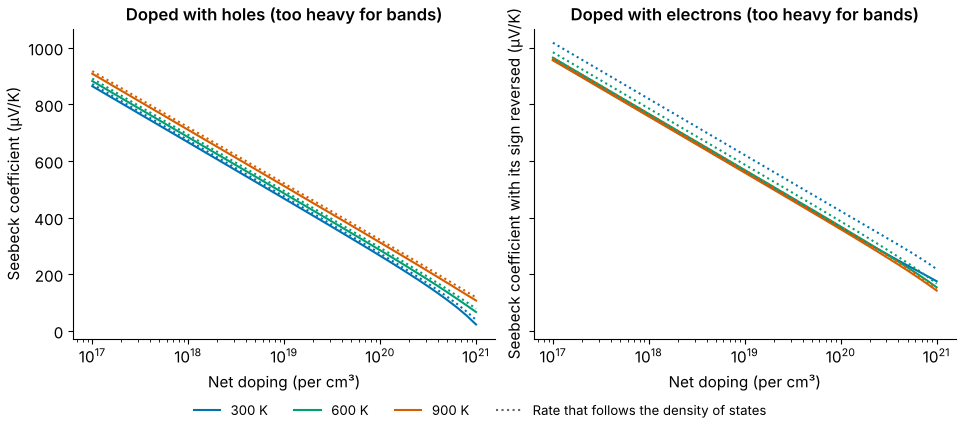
The Seebeck coefficient of Sr3V5F26 (S2) from its bands alone, for grains side by side. Solid lines give every carrier the same time between collisions, and dotted ones a rate of scattering in proportion to the density of states. Where the carriers are too heavy for bands, the values are only formal.

With holes, which are too heavy for band transport, so that these are formal values, BoltzTraP2's sums give the following, with S in μV/K:

| T (K) | Net doping per cm³ | Fermi level into the band (eV) | S xx | S yy | S zz | Mean S | Mean S in the second model | σ/τ (S/(m s)) |
| --- | --- | --- | --- | --- | --- | --- | --- | --- |
| 300 | 10¹⁷ | −0.245 | +877 | +863 | +854 | +865 | +872 | 1.88×10¹³ |
| 300 | 3×10¹⁷ | −0.217 | +782 | +768 | +759 | +770 | +777 | 5.63×10¹³ |
| 300 | 10¹⁸ | −0.185 | +679 | +664 | +655 | +666 | +674 | 1.88×10¹⁴ |
| 300 | 3×10¹⁸ | −0.157 | +584 | +570 | +561 | +571 | +579 | 5.63×10¹⁴ |
| 300 | 10¹⁹ | −0.126 | +480 | +466 | +457 | +467 | +475 | 1.87×10¹⁵ |
| 300 | 3×10¹⁹ | −0.097 | +385 | +370 | +361 | +372 | +380 | 5.56×10¹⁵ |
| 300 | 10²⁰ | −0.065 | +279 | +264 | +256 | +266 | +274 | 1.80×10¹⁶ |
| 300 | 3×10²⁰ | −0.034 | +178 | +161 | +154 | +163 | +172 | 4.90×10¹⁶ |
| 300 | 10²¹ | +0.010 | +54 | +19 | +25 | +23 | +39 | 1.06×10¹⁷ |
| 600 | 10¹⁷ | −0.508 | +954 | +873 | +902 | +883 | +891 | 9.02×10¹² |
| 600 | 3×10¹⁷ | −0.452 | +859 | +779 | +807 | +788 | +797 | 2.70×10¹³ |
| 600 | 10¹⁸ | −0.389 | +755 | +675 | +703 | +684 | +693 | 9.01×10¹³ |
| 600 | 3×10¹⁸ | −0.332 | +661 | +580 | +609 | +590 | +598 | 2.70×10¹⁴ |
| 600 | 10¹⁹ | −0.270 | +557 | +476 | +505 | +486 | +494 | 8.98×10¹⁴ |
| 600 | 3×10¹⁹ | −0.213 | +463 | +381 | +410 | +391 | +399 | 2.67×10¹⁵ |
| 600 | 10²⁰ | −0.149 | +360 | +275 | +306 | +285 | +294 | 8.65×10¹⁵ |
| 600 | 3×10²⁰ | −0.088 | +268 | +174 | +211 | +186 | +195 | 2.38×10¹⁶ |
| 600 | 10²¹ | −0.010 | +182 | +45 | +112 | +67 | +79 | 5.59×10¹⁶ |
| 900 | 10¹⁷ | −0.782 | +998 | +890 | +941 | +909 | +918 | 5.54×10¹² |
| 900 | 3×10¹⁷ | −0.697 | +903 | +796 | +847 | +814 | +823 | 1.66×10¹³ |
| 900 | 10¹⁸ | −0.604 | +800 | +692 | +743 | +710 | +719 | 5.54×10¹³ |
| 900 | 3×10¹⁸ | −0.519 | +705 | +597 | +648 | +616 | +625 | 1.66×10¹⁴ |
| 900 | 10¹⁹ | −0.425 | +601 | +493 | +545 | +512 | +521 | 5.52×10¹⁴ |
| 900 | 3×10¹⁹ | −0.339 | +507 | +398 | +450 | +417 | +426 | 1.65×10¹⁵ |
| 900 | 10²⁰ | −0.244 | +404 | +293 | +346 | +312 | +322 | 5.35×10¹⁵ |
| 900 | 3×10²⁰ | −0.155 | +310 | +194 | +253 | +216 | +226 | 1.50×10¹⁶ |
| 900 | 10²¹ | −0.045 | +211 | +76 | +154 | +107 | +118 | 3.85×10¹⁶ |

With four different tenths of the k-points left out of the fit, the mean S at 300 K and 10¹⁹ holes per cm³ is +467.4, +467.4, +467.4 and +467.4.

With electrons, which are too heavy for band transport, so that these are formal values, BoltzTraP2's sums give the following, with S in μV/K:

| T (K) | Net doping per cm³ | Fermi level into the band (eV) | S xx | S yy | S zz | Mean S | Mean S in the second model | σ/τ (S/(m s)) |
| --- | --- | --- | --- | --- | --- | --- | --- | --- |
| 300 | 10¹⁷ | −0.247 | −962 | −858 | −870 | −958 | −1018 | 1.53×10¹³ |
| 300 | 3×10¹⁷ | −0.219 | −867 | −763 | −776 | −863 | −923 | 4.59×10¹³ |
| 300 | 10¹⁸ | −0.188 | −763 | −660 | −672 | −759 | −820 | 1.53×10¹⁴ |
| 300 | 3×10¹⁸ | −0.159 | −668 | −565 | −577 | −665 | −725 | 4.59×10¹⁴ |
| 300 | 10¹⁹ | −0.128 | −565 | −461 | −473 | −561 | −621 | 1.53×10¹⁵ |
| 300 | 3×10¹⁹ | −0.099 | −470 | −366 | −378 | −467 | −527 | 4.57×10¹⁵ |
| 300 | 10²⁰ | −0.067 | −368 | −260 | −273 | −364 | −423 | 1.51×10¹⁶ |
| 300 | 3×10²⁰ | −0.037 | −276 | −159 | −175 | −272 | −329 | 4.42×10¹⁶ |
| 300 | 10²¹ | +0.004 | −179 | −32 | −60 | −176 | −218 | 1.44×10¹⁷ |
| 600 | 10¹⁷ | −0.515 | −967 | −881 | −909 | −965 | −984 | 1.38×10¹³ |
| 600 | 3×10¹⁷ | −0.459 | −872 | −787 | −816 | −871 | −890 | 4.14×10¹³ |
| 600 | 10¹⁸ | −0.396 | −768 | −683 | −712 | −767 | −786 | 1.38×10¹⁴ |
| 600 | 3×10¹⁸ | −0.340 | −674 | −589 | −618 | −672 | −691 | 4.14×10¹⁴ |
| 600 | 10¹⁹ | −0.277 | −570 | −485 | −514 | −568 | −587 | 1.38×10¹⁵ |
| 600 | 3×10¹⁹ | −0.220 | −475 | −390 | −419 | −473 | −492 | 4.14×10¹⁵ |
| 600 | 10²⁰ | −0.157 | −370 | −284 | −315 | −369 | −387 | 1.38×10¹⁶ |
| 600 | 3×10²⁰ | −0.097 | −272 | −185 | −218 | −271 | −288 | 4.10×10¹⁶ |
| 600 | 10²¹ | −0.021 | −155 | −64 | −111 | −154 | −167 | 1.33×10¹⁷ |
| 900 | 10¹⁷ | −0.789 | −957 | −906 | −967 | −956 | −965 | 1.16×10¹³ |
| 900 | 3×10¹⁷ | −0.704 | −862 | −812 | −872 | −861 | −870 | 3.48×10¹³ |
| 900 | 10¹⁸ | −0.610 | −758 | −708 | −769 | −758 | −767 | 1.16×10¹⁴ |
| 900 | 3×10¹⁸ | −0.525 | −664 | −614 | −674 | −663 | −672 | 3.48×10¹⁴ |
| 900 | 10¹⁹ | −0.432 | −560 | −510 | −570 | −559 | −568 | 1.16×10¹⁵ |
| 900 | 3×10¹⁹ | −0.346 | −465 | −415 | −476 | −464 | −473 | 3.47×10¹⁵ |
| 900 | 10²⁰ | −0.251 | −360 | −310 | −373 | −359 | −368 | 1.15×10¹⁶ |
| 900 | 3×10²⁰ | −0.162 | −262 | −213 | −280 | −261 | −269 | 3.40×10¹⁶ |
| 900 | 10²¹ | −0.052 | −143 | −103 | −188 | −143 | −149 | 1.06×10¹⁷ |

With four different tenths of the k-points left out of the fit, the mean S at 300 K and 10¹⁹ electrons per cm³ is −561.1, −561.4, −561.2 and −561.1.

### Limits

The error bar on a Seebeck coefficient from the bands alone is its largest change when a tenth of the k-points is left out of the fit. That covers the sampling alone, and not the functional or the model. U − J is 4.5 eV on V d, as fixed by matching HSE06's gap in this compound. The moments were started opposed, as in the lowest of the calculated orders, and the cell ended with 3.0 μB. That state is kept at every temperature. That parts the two spins' edges by 187 meV for holes and 394 meV for electrons. Once heat disorders the moments both spins would count alike, which can double a band's effective density of states and add up to (k/e) ln 2 to the size of its Seebeck coefficient. Any open shell's filling is the one in which the run settled, and wasn't compared with others. No power factor is given. Moments that heat has disordered would scatter the carriers and change their bands, which this calculation leaves out. The holes are so heavy that they may hop, and the Seebeck coefficient of a band then doesn't apply. The electrons are so heavy that they may hop, and the Seebeck coefficient of a band then doesn't apply. The bands are taken as rigid, and as they are at 0 K. Whether the crystal can be doped so far, or survives these temperatures, isn't decided here.
